# X-ray absorption at the K edges: Ce3Sc5Al8O24, polymorph F1

The nominal charges in Ce3Sc5Al8O24 are Ce +3, Sc +3, Al +3 and O -2.

At a K edge an X-ray lifts a 1s electron into the empty states that have p character at the same atom. The edge's place follows the atom's charge, and its shape the neighbours' arrangement, so it is a fingerprint of the site that needs no long-range order. An electron-loss spectrum at small angles has the same shape.

The hole pulls those states down, so it is put in. For each absorbing site a supercell is converged in r²SCAN+U at a cutoff of 450 eV, with the atoms held and one electron taken from that atom's 1s shell. With that density held, many more bands are found on a mesh at least as fine, and VASP sums the dipole transitions into the imaginary permittivity ε₂. It prints that multiplied by the factor CH_AMPLIFICATION, and the cross-section is σ = ωε₂V/c, with V the supercell's volume.

A transition's energy is the cost of making the hole, plus the empty level's own energy, which in a metal is counted from the Fermi level. That holds a constant of the absorber's PAW file, so only differences between crystals have meaning. The absorbing atom can have a fuller PAW file than the others, with its hole or without, so one supercell's energy and count of electrons can differ from one absorbing element to the next. The holes are made on sites that are picked to differ in the ground state's core levels and in neighbours, and each stands for the sites that are most like it in both. Quadrupole transitions, spin–orbit coupling, vibrations, multiplets and the hole's lifetime are left out.

Ordering of polymorph F1: S1, P1, 40 atoms, standing for orderings with 100% of the polymorph's weight at 300 K.

The atoms of S1 stay where they were relaxed with parallel spins, and ± leaves out relaxing them again. A hole's supercell may have them parallel. U − J is 4.3 eV on Ce (set by HSE06's gap), in r²SCAN and LAK alike. The orbitals' filling isn't controlled, so a shell that can be filled in several ways need not be in the lowest, or in the same one in every run.

They made up the lowest mixture of competing phases at 0 K in the learned potential of the structure search. DFT may favour another mixture, so a sample that split could hold other phases, with other spectra.

## Ce3Sc5Al8O24, polymorph F1, ordering S1

Within 0.02 Å its space group is P1, and its cell of 40 atoms has these vectors in Å, which fix x, y and z: a₁ = (6.7301, 0.0000, 0.0000); a₂ = (-0.2803, 7.8575, 0.0000); a₃ = (-1.7286, -1.9740, 9.0491). Each atom's number in VASP's tables for this cell (a supercell has its own), its site and its fractional coordinates are:

```
  1 O1    0.18755 0.81849 0.72434
  2 O2    0.10959 0.11277 0.92621
  3 O3    0.13575 0.50711 0.87641
  4 O4    0.48535 0.33181 0.03641
  5 O5    0.61944 0.98975 0.85956
  6 O6    0.30076 0.17909 0.69690
  7 O7    0.70058 0.82148 0.30527
  8 O8    0.37516 0.99610 0.12759
  9 O9    0.50723 0.67822 0.96548
 10 O10   0.86987 0.52316 0.13785
 11 O11   0.90390 0.88769 0.07234
 12 O12   0.82575 0.17301 0.29351
 13 O13   0.18168 0.32291 0.20766
 14 O14   0.12336 0.60489 0.42845
 15 O15   0.13054 0.97310 0.37046
 16 O16   0.48658 0.83526 0.53794
 17 O17   0.60943 0.48405 0.35866
 18 O18   0.28903 0.67947 0.18037
 19 O19   0.70934 0.32729 0.81127
 20 O20   0.39411 0.51101 0.64267
 21 O21   0.51537 0.16344 0.46092
 22 O22   0.87871 0.02117 0.63249
 23 O23   0.88871 0.39686 0.57677
 24 O24   0.81368 0.67889 0.78649
 25 Al1   0.30518 0.19254 0.07922
 26 Al2   0.12196 0.03853 0.74127
 27 Al3   0.88915 0.95070 0.26104
 28 Al4   0.70173 0.80441 0.92061
 29 Al5   0.31105 0.69956 0.58875
 30 Al6   0.11785 0.54436 0.23625
 31 Al7   0.89028 0.46561 0.76855
 32 Al8   0.69718 0.30053 0.41985
 33 Sc1   0.41003 0.42464 0.83103
 34 Sc2   0.59061 0.57731 0.17183
 35 Sc3   0.21249 0.77349 0.97750
 36 Sc4   0.40691 0.91886 0.32717
 37 Sc5   0.59819 0.08186 0.67217
 38 Ce1   0.82085 0.21617 0.03438
 39 Ce2   0.81874 0.71661 0.53619
 40 Ce3   0.18335 0.28324 0.46747
```

| Site | Atoms in the cell | Neighbours (within 1.2 times either atom's nearest, as they are or scaled by covalent radii, with no atom but hydrogen between; a cation among anions lists only those) |
| --- | --- | --- |
| O1 | 1 | 2 Al at 1.78–1.78 Å; 1 Sc at 2.46 Å; 1 Ce at 2.76 Å |
| O2 | 1 | 2 Al at 1.74–1.76 Å; 1 Ce at 2.45 Å |
| O3 | 1 | 1 Al at 1.75 Å; 2 Sc at 2.07–2.12 Å |
| O4 | 1 | 1 Al at 1.76 Å; 2 Sc at 2.10–2.18 Å; 1 Ce at 2.47 Å |
| O5 | 1 | 1 Al at 1.74 Å; 1 Sc at 2.02 Å; 1 Ce at 2.35 Å |
| O6 | 1 | 1 Al at 1.77 Å; 2 Sc at 2.11–2.20 Å; 1 Ce at 2.47 Å |
| O7 | 1 | 1 Al at 1.76 Å; 2 Sc at 2.10–2.17 Å; 1 Ce at 2.49 Å |
| O8 | 1 | 1 Al at 1.75 Å; 2 Sc at 2.07–2.13 Å |
| O9 | 1 | 1 Al at 1.78 Å; 3 Sc at 2.14–2.23 Å |
| O10 | 1 | 1 Al at 1.74 Å; 1 Sc at 2.01 Å; 1 Ce at 2.40 Å |
| O11 | 1 | 2 Al at 1.77–1.78 Å; 1 Sc at 2.53 Å; 1 Ce at 2.74 Å |
| O12 | 1 | 2 Al at 1.77–1.79 Å; 2 Ce at 2.53–2.66 Å |
| O13 | 1 | 2 Al at 1.77–1.79 Å; 2 Ce at 2.53–2.67 Å |
| O14 | 1 | 2 Al at 1.77–1.79 Å; 2 Ce at 2.56–2.66 Å |
| O15 | 1 | 1 Al at 1.74 Å; 1 Sc at 2.02 Å; 1 Ce at 2.41 Å |
| O16 | 1 | 1 Al at 1.76 Å; 2 Sc at 2.12–2.20 Å; 1 Ce at 2.45 Å |
| O17 | 1 | 1 Al at 1.74 Å; 1 Sc at 2.03 Å; 1 Ce at 2.42 Å |
| O18 | 1 | 1 Al at 1.76 Å; 3 Sc at 2.13–2.22 Å |
| O19 | 1 | 1 Al at 1.76 Å; 2 Sc at 2.12–2.21 Å; 1 Ce at 2.44 Å |
| O20 | 1 | 1 Al at 1.74 Å; 1 Sc at 2.01 Å; 1 Ce at 2.39 Å |
| O21 | 1 | 1 Al at 1.75 Å; 2 Sc at 2.10–2.20 Å; 1 Ce at 2.46 Å |
| O22 | 1 | 1 Al at 1.75 Å; 1 Sc at 2.05 Å; 1 Ce at 2.37 Å |
| O23 | 1 | 2 Al at 1.78–1.79 Å; 2 Ce at 2.51–2.66 Å |
| O24 | 1 | 2 Al at 1.74–1.76 Å; 1 Ce at 2.44 Å |
| Al1 | 1 | 4 O at 1.75–1.77 Å |
| Al2 | 1 | 4 O at 1.74–1.78 Å |
| Al3 | 1 | 4 O at 1.74–1.79 Å |
| Al4 | 1 | 4 O at 1.74–1.78 Å |
| Al5 | 1 | 4 O at 1.74–1.79 Å |
| Al6 | 1 | 4 O at 1.74–1.79 Å |
| Al7 | 1 | 4 O at 1.75–1.78 Å |
| Al8 | 1 | 4 O at 1.74–1.79 Å |
| Sc1 | 1 | 6 O at 2.01–2.21 Å |
| Sc2 | 1 | 6 O at 2.01–2.23 Å |
| Sc3 | 1 | 6 O at 2.12–2.53 Å |
| Sc4 | 1 | 6 O at 2.02–2.20 Å |
| Sc5 | 1 | 6 O at 2.02–2.20 Å |
| Ce1 | 1 | 8 O at 2.35–2.74 Å |
| Ce2 | 1 | 8 O at 2.37–2.76 Å |
| Ce3 | 1 | 8 O at 2.39–2.66 Å |

Its holes are made in a supercell of 80 atoms, in which a hole's images lie at least 10.2 Å away. The electron leaves the cell, whose charge a uniform background cancels.

With this electronic permittivity, from r²SCAN for independent particles, the images' energy is 0.586 eV.

```
  frequency dependent      REAL DIELECTRIC FUNCTION (independent particle, no local field effects) density-density
     E(ev)        X           Y           Z
  ------------------------------------------------
    0.000000    3.524407    3.604819    3.610861
```

Only the diagonal is shown and used.

The K edge of O4 gave nothing, since the electrons didn't settle.

The K edge of O23 gave nothing, since the electrons didn't settle.

A hole in Al3's 1s shell, on a 2×3×3 mesh, with a net moment of 6 μB before it. The net moment is held, since making a hole flips no spin. The settings with the hole are below, and then the last cycles without it and with it.

```
ENCUT = 450
LREAL = Auto
NBANDS = 278
ISMEAR = 0
SIGMA = 0.03
ISPIN = 2
LDAU = True
LDAUL = -1 -1 -1 -1 3
LDAUU = 0.0 0.0 0.0 0.0 4.3
NELECT = 526.0
METAGGA = R2SCAN
ICORELEVEL = 2
CLNT = 2
CLN = 1
CLL = 0
CLZ = 1
NUPDOWN = 6

       N       E                     dE             d eps       ncg     rms          rms(c)
DAV:  62    -0.975187513338E+03    0.18245E-02   -0.28806E-03  9650   0.607E-02    0.322E-01
DAV:  63    -0.975187499513E+03    0.13825E-04   -0.41062E-04  6410   0.447E-02
   1 F= -.97518750E+03 E0= -.97518750E+03  d E =-.151900E-41  mag=     6.0012
the core state eigenenergies are
  49-  1s  -1523.3712

       N       E                     dE             d eps       ncg     rms          rms(c)
DAV:  44    -0.136661950134E+04   -0.29532E-03   -0.47455E-04  8910   0.599E-02    0.225E+00
DAV:  45    -0.136661953257E+04   -0.31235E-04   -0.10257E-04  7000   0.312E-02
   1 F= -.13666195E+04 E0= -.13666195E+04  d E =-.188748E-75  mag=     6.0000
```

The transitions use 840 bands on a 3×3×3 mesh, and are amplified 90000 times. These are VASP's rows round the strongest, with the energy in eV on its own scale and ε₂ along xx, yy and zz, cut of the off-diagonal columns, which aren't used:

```
   1524.089915010992      0.406419009534      0.300738024825      0.504659663490
   1524.125081750789      0.385829227516      0.266369078135      0.579029167936
   1524.160248490587      0.374368355613      0.260088057105      0.589328484801
   1524.195415230384      0.348063808602      0.288526954149      0.571172320217
   1524.230581970181      0.346829737272      0.298039277661      0.626852477753
   1524.265748709978      0.380181562168      0.263470367216      0.756140658764
   1524.300915449776      0.434543445201      0.242154978597      0.887544099525
   1524.336082189573      0.430807827444      0.224199335847      0.833156691182
   1524.371248929370      0.411851596753      0.190139421351      0.694608656471
   1524.406415669168      0.403802158504      0.188344487055      0.673639270558
   1524.441582408965      0.385138873321      0.214883055670      0.691616921415
   1524.476749148762      0.366325133701      0.228460120487      0.670469463935
   1524.511915888560      0.363760837365      0.247077857016      0.714490738636
```

In the strongest row the mean of xx, yy and zz is 0.521, so before any further broadening σ = 1524.3 eV × (0.521/90000) × 957 Å³/(ħc = 1973.3 eV Å) = 0.428 Mb, as 1 Å² is 100 Mb. The table's scale differs from the bands' by a constant, and on theirs that row is at 12.76 eV.

With the PAW file's arbitrary constant, the hole changes the energy by (-1366.620) − (-975.187) = -391.432 eV, and the lowest empty level is at 7.992 eV. So on the scale with that constant, which isn't the photon's energy, the transitions begin at -383.441 eV. This site stands for Al1, Al2, Al3, Al4, Al5, Al6, Al7, Al8.

A hole in Sc3's 1s shell, on a 2×3×3 mesh, with a net moment of 6 μB before it. The net moment is held, since making a hole flips no spin. The hole pulls an empty level down to the valence top or below it, and the gap, which is negative if an empty level of one spin lies under a filled one of the other, goes from 3.15 to 0.03 eV. Electrons flow into that level, and the charge may spread. The settings with the hole are below, and then the last cycles without it and with it.

```
ENCUT = 450
LREAL = Auto
NBANDS = 274
ISMEAR = 0
SIGMA = 0.03
ISPIN = 2
LDAU = True
LDAUL = -1 -1 -1 -1 3
LDAUU = 0.0 0.0 0.0 0.0 4.3
METAGGA = R2SCAN
ICORELEVEL = 2
CLNT = 3
CLN = 1
CLL = 0
CLZ = 1
NELECT = 518.0
NUPDOWN = 6

       N       E                     dE             d eps       ncg     rms          rms(c)
DAV: 104    -0.978374423223E+03    0.28705E-02   -0.11741E-03  6960   0.761E-02    0.156E+00
DAV: 105    -0.978374411052E+03    0.12171E-04   -0.10363E-04  6570   0.459E-02
   1 F= -.97837441E+03 E0= -.97837441E+03  d E =-.896230E-26  mag=     6.0062
the core state eigenenergies are
  65-  1s  -4430.2305  2s   -478.1028  2p   -392.4860

       N       E                     dE             d eps       ncg     rms          rms(c)
DAV:   5    -0.105505448719E+04   -0.49516E-03   -0.42431E-04  8470   0.552E-02    0.242E-01
DAV:   6    -0.105505451732E+04   -0.30127E-04   -0.33176E-05  6650   0.293E-02
   1 F= -.10550545E+04 E0= -.10550440E+04  d E =-.209825E-01  mag=     6.0000
```

The transitions use 840 bands on a 3×3×3 mesh, and are amplified 800000 times. These are VASP's rows round the strongest, with the energy in eV on its own scale and ε₂ along xx, yy and zz, cut of the off-diagonal columns, which aren't used:

```
   4413.900538569960      0.566313988983      0.549758567797      0.523276039977
   4413.926041257047      0.564137135197      0.579928342065      0.533671998090
   4413.951543944132      0.580282494842      0.613603440842      0.508041464008
   4413.977046631218      0.649425079070      0.672662459641      0.481521740909
   4414.002549318304      0.737787062885      0.729157644814      0.495819190774
   4414.028052005390      0.782106970988      0.728282319280      0.554390542038
   4414.053554692476      0.769038235471      0.673163481982      0.627642733003
   4414.079057379562      0.709336629432      0.588650948478      0.669360623352
   4414.104560066648      0.605612274464      0.491418003712      0.650844070722
   4414.130062753734      0.486878572543      0.411587248553      0.578530943420
   4414.155565440819      0.383702453533      0.350870615263      0.466616484130
   4414.181068127906      0.297536895405      0.286477423667      0.349732459629
   4414.206570814991      0.226880476424      0.227196871318      0.272456361518
```

In the strongest row the mean of xx, yy and zz is 0.69, so before any further broadening σ = 4414.1 eV × (0.69/800000) × 957 Å³/(ħc = 1973.3 eV Å) = 0.185 Mb, as 1 Å² is 100 Mb. The table's scale differs from the bands' by a constant, and on theirs that row is at 20.40 eV.

With the PAW file's arbitrary constant, the hole changes the energy by (-1055.044) − (-978.374) = -76.670 eV, and the lowest empty level is at 4.588 eV. So on the scale with that constant, which isn't the photon's energy, the transitions begin at -72.082 eV. This site stands for Sc1, Sc2, Sc3, Sc4, Sc5.

The K edge of Sc4 gave nothing, since the electrons didn't settle.

## Al2O3, a competing phase

Within 0.02 Å its space group is R-3c, and its cell of 10 atoms has these vectors in Å, which fix x, y and z: a₁ = (-4.7497, 0.0000, 0.0000); a₂ = (2.3749, -4.1134, 0.0000); a₃ = (2.3749, 1.3711, 4.3212). Each atom's number in VASP's tables for this cell (a supercell has its own), its site and its fractional coordinates are:

```
  1 O1    0.80634 0.25000 0.75000
  2 O1    0.80634 0.05634 0.25000
  3 O1    0.19366 0.94366 0.75000
  4 O1    0.50000 0.55634 0.75000
  5 O1    0.50000 0.44366 0.25000
  6 O1    0.19366 0.75000 0.25000
  7 Al1   0.29629 0.14814 0.44443
  8 Al1   0.70371 0.35186 0.05557
  9 Al1   0.29629 0.64814 0.94443
 10 Al1   0.70371 0.85186 0.55557
```

| Site | Atoms in the cell | Neighbours (within 1.2 times either atom's nearest, as they are or scaled by covalent radii, with no atom but hydrogen between; a cation among anions lists only those) |
| --- | --- | --- |
| O1 | 6 | 4 Al at 1.85–1.96 Å |
| Al1 | 4 | 6 O at 1.85–1.96 Å |

Its holes are made in a supercell of 60 atoms, in which a hole's images lie at least 8.4 Å away. The electron leaves the cell, whose charge a uniform background cancels.

With this electronic permittivity, from r²SCAN for independent particles, the images' energy is 0.866 eV.

```
  frequency dependent      REAL DIELECTRIC FUNCTION (independent particle, no local field effects) density-density
     E(ev)        X           Y           Z          XY          YZ          ZX
  --------------------------------------------------------------------------------------------------------------
    0.000000    3.012149    3.012149    2.974191   -0.000000   -0.000000    0.000000
```

A hole in O1's 1s shell, on a 2×3×2 mesh. The settings with the hole are below, and then the last cycles without it and with it.

```
ENCUT = 450
LREAL = Auto
NBANDS = 153
ISMEAR = 0
SIGMA = 0.03
METAGGA = R2SCAN
ICORELEVEL = 2
CLNT = 1
CLN = 1
CLL = 0
CLZ = 1
NELECT = 288.0

       N       E                     dE             d eps       ncg     rms          rms(c)
DAV:   7    -0.577835347391E+03   -0.14389E-03   -0.42291E-05  1464   0.428E-02    0.108E-02
DAV:   8    -0.577835327299E+03    0.20092E-04   -0.19813E-05  1472   0.299E-02
   1 F= -.57783533E+03 E0= -.57783533E+03  d E =-.341706E-19
the core state eigenenergies are
   1-  1s   -510.4999

       N       E                     dE             d eps       ncg     rms          rms(c)
DAV:  12    -0.711968809109E+03    0.85739E-04   -0.17506E-03  3320   0.194E-01    0.636E-02
DAV:  13    -0.711968847903E+03   -0.38795E-04   -0.45211E-04  2232   0.752E-02
   1 F= -.71196885E+03 E0= -.71196885E+03  d E =-.301023E-20
```

The transitions use 432 bands on a 3×4×4 mesh, and are amplified 10000 times. These are VASP's rows round the strongest, with the energy in eV on its own scale and ε₂ along xx, yy and zz, cut of the off-diagonal columns, which aren't used:

```
    530.327029269620      1.831554292448      4.038518126069      1.292281339264
    530.347917645567      1.976823725270      4.217172607065      1.616042738561
    530.368806021514      2.040427812505      4.020709169904      1.995312725833
    530.389694397460      2.026197315327      4.150778684885      2.496546448711
    530.410582773407      2.043949882711      4.922791158146      3.080566238878
    530.431471149354      2.135295419402      5.964699536776      3.559909873655
    530.452359525301      2.227214172239      6.633610769361      3.686006398993
    530.473247901248      2.274852734174      6.502924279830      3.352037450133
    530.494136277195      2.324379297166      5.550199902926      2.739107889670
    530.515024653141      2.428501208900      4.143990052968      2.171497473431
    530.535913029088      2.630947100416      2.833687423761      1.862090201474
    530.556801405035      3.001312185948      2.008250214390      1.869549769521
    530.577689780982      3.459547832092      1.724447895856      2.139531205091
```

In the strongest row the mean of xx, yy and zz is 4.18, so before any further broadening σ = 530.5 eV × (4.18/10000) × 507 Å³/(ħc = 1973.3 eV Å) = 5.69 Mb, as 1 Å² is 100 Mb. The table's scale differs from the bands' by a constant, and on theirs that row is at 15.75 eV.

With the PAW file's arbitrary constant, the hole changes the energy by (-711.969) − (-577.835) = -134.134 eV, and the lowest empty level is at 12.785 eV. So on the scale with that constant, which isn't the photon's energy, the transitions begin at -121.348 eV. This site stands for O1.

A hole in Al1's 1s shell, on a 2×3×2 mesh. The settings with the hole are below, and then the last cycles without it and with it.

```
ENCUT = 450
LREAL = Auto
NBANDS = 157
ISMEAR = 0
SIGMA = 0.03
NELECT = 296.0
METAGGA = R2SCAN
ICORELEVEL = 2
CLNT = 2
CLN = 1
CLL = 0
CLZ = 1

       N       E                     dE             d eps       ncg     rms          rms(c)
DAV:   5    -0.577786887067E+03    0.20300E-02   -0.69148E-03  3248   0.316E-01    0.139E-01
DAV:   6    -0.577786887377E+03   -0.30960E-06   -0.23600E-04  1800   0.909E-02
   1 F= -.57778689E+03 E0= -.57778689E+03  d E =-.332468E-92
the core state eigenenergies are
  37-  1s  -1521.5391

       N       E                     dE             d eps       ncg     rms          rms(c)
DAV:   4    -0.971194826428E+03   -0.24227E-03   -0.11269E-04  1728   0.228E-02    0.537E-01
DAV:   5    -0.971194866447E+03   -0.40019E-04   -0.14417E-05  1424   0.128E-02
   1 F= -.97119487E+03 E0= -.97119487E+03  d E =-.318262E-11
```

The transitions use 448 bands on a 3×4×4 mesh, and are amplified 90000 times. These are VASP's rows round the strongest, with the energy in eV on its own scale and ε₂ along xx, yy and zz, cut of the off-diagonal columns, which aren't used:

```
   1526.893230193138      2.249810180730      0.797916432848      6.105116516269
   1526.928566459891      3.157562642969      1.184298602787      4.092920832084
   1526.963902726643      2.883765778000      1.113006661544      2.389375599006
   1526.999238993396      2.236179937108      1.077446609476      1.994099711538
   1527.034575260149      3.195631388787      2.477442758370      2.388086779108
   1527.069911526901      4.747261352103      5.843360826905      3.090205355096
   1527.105247793654      5.216556762450      8.264432028980      2.954407063477
   1527.140584060407      4.135878256619      7.260178186423      2.001309196089
   1527.175920327159      2.278528261866      4.640870038178      1.541778761515
   1527.211256593912      1.370810370702      3.175704109295      1.539990747156
   1527.246592860665      1.272131852653      2.785424333056      1.636881464355
   1527.281929127417      1.513460019295      2.621940349693      1.516087766356
   1527.317265394170      2.615843061280      2.208319336077      1.380332381266
```

In the strongest row the mean of xx, yy and zz is 5.48, so before any further broadening σ = 1527.1 eV × (5.48/90000) × 507 Å³/(ħc = 1973.3 eV Å) = 2.39 Mb, as 1 Å² is 100 Mb. The table's scale differs from the bands' by a constant, and on theirs that row is at 15.56 eV.

With the PAW file's arbitrary constant, the hole changes the energy by (-971.195) − (-577.787) = -393.408 eV, and the lowest empty level is at 12.303 eV. So on the scale with that constant, which isn't the photon's energy, the transitions begin at -381.105 eV. This site stands for Al1.

## Sc2O3, a competing phase

Within 0.02 Å its space group is Ia-3, and its cell of 40 atoms has these vectors in Å, which fix x, y and z: a₁ = (-4.9049, 4.9049, 4.9049); a₂ = (4.9049, -4.9049, 4.9049); a₃ = (4.9049, 4.9049, -4.9049). Each atom's number in VASP's tables for this cell (a supercell has its own), its site and its fractional coordinates are:

```
  1 O1    0.77353 0.54628 0.51065
  2 O1    0.77274 0.72647 0.23712
  3 O1    0.95372 0.72726 0.96438
  4 O1    0.72726 0.96438 0.95372
  5 O1    0.26288 0.98935 0.53562
  6 O1    0.51065 0.77353 0.54628
  7 O1    0.54628 0.51065 0.77353
  8 O1    0.23712 0.77274 0.72647
  9 O1    0.98935 0.53562 0.26288
 10 O1    0.96438 0.95372 0.72726
 11 O1    0.53562 0.26288 0.98935
 12 O1    0.72647 0.23712 0.77274
 13 O1    0.22647 0.45372 0.48935
 14 O1    0.22726 0.27353 0.76288
 15 O1    0.04628 0.27274 0.03562
 16 O1    0.27274 0.03562 0.04628
 17 O1    0.73712 0.01065 0.46438
 18 O1    0.48935 0.22647 0.45372
 19 O1    0.45372 0.48935 0.22647
 20 O1    0.76288 0.22726 0.27353
 21 O1    0.01065 0.46438 0.73712
 22 O1    0.03562 0.04628 0.27274
 23 O1    0.46438 0.73712 0.01065
 24 O1    0.27353 0.76288 0.22726
 25 Sc1   0.00000 0.50000 0.50000
 26 Sc1   0.50000 0.50000 0.00000
 27 Sc1   0.00000 0.00000 0.00000
 28 Sc1   0.50000 0.00000 0.50000
 29 Sc2   0.75000 0.96418 0.21418
 30 Sc2   0.21418 0.75000 0.96418
 31 Sc2   0.53582 0.28582 0.25000
 32 Sc2   0.28582 0.25000 0.53582
 33 Sc2   0.96418 0.21418 0.75000
 34 Sc2   0.25000 0.53582 0.28582
 35 Sc2   0.25000 0.03582 0.78582
 36 Sc2   0.78582 0.25000 0.03582
 37 Sc2   0.46418 0.71418 0.75000
 38 Sc2   0.71418 0.75000 0.46418
 39 Sc2   0.03582 0.78582 0.25000
 40 Sc2   0.75000 0.46418 0.71418
```

| Site | Atoms in the cell | Neighbours (within 1.2 times either atom's nearest, as they are or scaled by covalent radii, with no atom but hydrogen between; a cation among anions lists only those) |
| --- | --- | --- |
| O1 | 24 | 4 Sc at 2.08–2.16 Å |
| Sc1 | 4 | 6 O at 2.11 Å |
| Sc2 | 12 | 6 O at 2.08–2.16 Å |

Its holes are made in a supercell of 40 atoms, in which a hole's images lie at least 8.5 Å away. The electron leaves the cell, whose charge a uniform background cancels.

With this electronic permittivity, from r²SCAN for independent particles, the images' energy is 0.622 eV.

```
  frequency dependent      REAL DIELECTRIC FUNCTION (independent particle, no local field effects) density-density
     E(ev)        X           Y           Z          XY          YZ          ZX
  --------------------------------------------------------------------------------------------------------------
    0.000000    4.292560    4.292560    4.292560   -0.000000   -0.000000    0.000000
```

A hole in O1's 1s shell, on a 3×3×3 mesh. The settings with the hole are below, and then the last cycles without it and with it.

```
ENCUT = 450
LREAL = Auto
NBANDS = 168
ISMEAR = 0
SIGMA = 0.03
METAGGA = R2SCAN
ICORELEVEL = 2
CLNT = 1
CLN = 1
CLL = 0
CLZ = 1
NELECT = 320.0

       N       E                     dE             d eps       ncg     rms          rms(c)
DAV:   7    -0.479783779702E+03    0.37711E-04   -0.60115E-04  5504   0.921E-02    0.162E-02
DAV:   8    -0.479783783101E+03   -0.33991E-05   -0.35777E-05  2688   0.466E-02
   1 F= -.47978378E+03 E0= -.47978378E+03  d E =-.408173E-37
the core state eigenenergies are
   1-  1s   -514.1261

       N       E                     dE             d eps       ncg     rms          rms(c)
DAV:  14    -0.611275767958E+03    0.21554E-04   -0.67784E-04  5312   0.116E-01    0.445E-02
DAV:  15    -0.611275753640E+03    0.14318E-04   -0.30798E-04  4872   0.586E-02
   1 F= -.61127575E+03 E0= -.61127575E+03  d E =-.488808E-29
```

The transitions use 432 bands on a 4×4×4 mesh, and are amplified 10000 times. These are VASP's rows round the strongest, with the energy in eV on its own scale and ε₂ along xx, yy and zz, cut of the off-diagonal columns, which aren't used:

```
    521.661039941525      0.327469328370      0.132984725716      0.877084693164
    521.686344174619      0.613428599844      0.229527467621      1.509553021299
    521.711648407712      0.965490752822      0.375423032862      2.123104593139
    521.736952640806      1.388053007202      0.569768716280      2.484173365154
    521.762256873900      1.921372048807      0.847980078719      2.626238728333
    521.787561106993      2.466668539809      1.242067822222      2.686149361405
    521.812865340087      2.805578098636      1.614310067188      2.644194939955
    521.838169573180      2.805289320784      1.675162613871      2.397812660116
    521.863473806274      2.541109772911      1.341707940155      1.940440081611
    521.888778039367      2.174758071004      0.893725779279      1.437048172975
    521.914082272461      1.853704577834      0.615658704924      1.092130941595
    521.939386505555      1.722717166687      0.521948562388      0.955886869775
    521.964690738648      1.733001243053      0.485602440435      0.892072117741
```

In the strongest row the mean of xx, yy and zz is 2.35, so before any further broadening σ = 521.8 eV × (2.35/10000) × 472 Å³/(ħc = 1973.3 eV Å) = 2.94 Mb, as 1 Å² is 100 Mb. The table's scale differs from the bands' by a constant, and on theirs that row is at 7.11 eV.

With the PAW file's arbitrary constant, the hole changes the energy by (-611.276) − (-479.784) = -131.492 eV, and the lowest empty level is at 6.684 eV. So on the scale with that constant, which isn't the photon's energy, the transitions begin at -124.808 eV. This site stands for O1.

A hole in Sc2's 1s shell, on a 3×3×3 mesh. The settings with the hole are below, and then the last cycles without it and with it.

```
ENCUT = 450
LREAL = Auto
NBANDS = 168
ISMEAR = 0
SIGMA = 0.03
METAGGA = R2SCAN
ICORELEVEL = 2
CLNT = 2
CLN = 1
CLL = 0
CLZ = 1
NELECT = 320.0

       N       E                     dE             d eps       ncg     rms          rms(c)
DAV:   7    -0.482344024721E+03    0.65978E-04   -0.72600E-04  4256   0.113E-01    0.255E-02
DAV:   8    -0.482344026208E+03   -0.14867E-05   -0.95197E-05  2200   0.784E-02
   1 F= -.48234403E+03 E0= -.48234403E+03  d E =-.103758E-38
the core state eigenenergies are
  25-  1s  -4429.4478  2s   -477.3693  2p   -391.7459

       N       E                     dE             d eps       ncg     rms          rms(c)
DAV:  14    -0.559019809802E+03   -0.40208E-04   -0.29088E-04  3504   0.697E-02    0.314E-02
DAV:  15    -0.559019798196E+03    0.11606E-04   -0.88287E-05  2368   0.558E-02
   1 F= -.55901980E+03 E0= -.55901980E+03  d E =-.225779E-45
```

The transitions use 432 bands on a 4×4×4 mesh, and are amplified 800000 times. These are VASP's rows round the strongest, with the energy in eV on its own scale and ε₂ along xx, yy and zz, cut of the off-diagonal columns, which aren't used:

```
   4412.952213215188      0.377071501265      1.582698391213      0.497390455871
   4412.977626618408      0.483859069301      1.559831374468      0.537246254559
   4413.003040021627      0.569483315312      1.344444704342      0.499881495673
   4413.028453424847      0.663063067452      1.246105762022      0.455447468974
   4413.053866828067      0.809093551578      1.519052940795      0.537548584317
   4413.079280231286      0.950335316844      1.984763925928      0.724580467353
   4413.104693634506      0.970386418893      2.204666231088      0.840295306067
   4413.130107037725      0.807769761952      1.977917841124      0.759406908720
   4413.155520440945      0.570912561341      1.651055081867      0.570725779888
   4413.180933844164      0.448878692069      1.653684000799      0.456125250825
   4413.206347247384      0.530950437222      1.844764991866      0.482959408758
   4413.231760650604      0.747338481276      1.775666850765      0.604141849617
   4413.257174053823      0.916322815156      1.377133601243      0.752205792236
```

In the strongest row the mean of xx, yy and zz is 1.34, so before any further broadening σ = 4413.1 eV × (1.34/800000) × 472 Å³/(ħc = 1973.3 eV Å) = 0.177 Mb, as 1 Å² is 100 Mb. The table's scale differs from the bands' by a constant, and on theirs that row is at 19.45 eV.

With the PAW file's arbitrary constant, the hole changes the energy by (-559.020) − (-482.344) = -76.676 eV, and the lowest empty level is at 4.829 eV. So on the scale with that constant, which isn't the photon's energy, the transitions begin at -71.847 eV. This site stands for Sc1, Sc2.

## The spectra

Each is the mean over directions and sites, broadened by a Gaussian of 0.7 eV and a Lorentzian of 0.4 eV. Energies are counted from where the reference's curve first reaches half its greatest height. Two crystals' maxima need not be the same features. So the reference's whole curve is moved, in steps of 0.01 eV up to 4 either way, and scaled, until it fits the other best by least squares, leaving out the last 4 eV. The misfit is the root mean square of what is left, as a share of the curve's own, and the shift is given only where that is under 15%. Transitions are kept up to 20 eV above the lowest empty level, or until bands run out, so an edge with weak low states ends soon after its main peak. A charged cell's images would raise a tightly bound final state by their energy and lower a free one by as much, so they aren't corrected for. The error bar is the largest of the difference between two crystals' image energies, the fit's own uncertainty, taken as half the range of shifts whose misfit is within a tenth of the best, and the spectra's step of 0.05 eV. O's edge in Ce3Sc5Al8O24 has no result. Ce's edge in Ce3Sc5Al8O24 wasn't calculated. Sc's curve in S1 rests only on Sc3 (of 5 sites). No edge came from Sc4, which may differ. In S1 these sites' edges stand in for their element's other sites: Al3 (of 8 sites). A hole on Sc closes or all but closes the gap in Ce3Sc5Al8O24, so its charge may spread there. The transitions of Sc were kept only up to 20 eV above the lowest empty level. In other compounds a longer range often showed a further peak of a transition metal beyond such a curve's end, at times the highest, and could change its zero, misfit and shift. So those hold here only for the range that is drawn.

### Al

The curves' zero, the half height of Al2O3's, lies at -378.46 eV on the scale with the file's constant. The cross-sections are in Mb per atom.

| Energy (eV) | Ce3Sc5Al8O24 (F1) | Al2O3 |
| --- | --- | --- |
| -8.00 | 0.00113 | 0 |
| -7.75 | 0.00135 | 0 |
| -7.50 | 0.00161 | 0 |
| -7.25 | 0.00191 | 0 |
| -7.00 | 0.0023 | 0 |
| -6.75 | 0.00279 | 0 |
| -6.50 | 0.00342 | 0 |
| -6.25 | 0.00424 | 0 |
| -6.00 | 0.00539 | 0 |
| -5.75 | 0.00708 | 0 |
| -5.50 | 0.01 | 0 |
| -5.25 | 0.0157 | 0.00147 |
| -5.00 | 0.0263 | 0.00212 |
| -4.75 | 0.0423 | 0.00266 |
| -4.50 | 0.0604 | 0.00311 |
| -4.25 | 0.0768 | 0.00357 |
| -4.00 | 0.0922 | 0.00408 |
| -3.75 | 0.108 | 0.00468 |
| -3.50 | 0.125 | 0.00541 |
| -3.25 | 0.147 | 0.00629 |
| -3.00 | 0.175 | 0.0074 |
| -2.75 | 0.2 | 0.00882 |
| -2.50 | 0.208 | 0.0106 |
| -2.25 | 0.2 | 0.0128 |
| -2.00 | 0.188 | 0.0155 |
| -1.75 | 0.185 | 0.0194 |
| -1.50 | 0.195 | 0.0257 |
| -1.25 | 0.217 | 0.0366 |
| -1.00 | 0.245 | 0.0559 |
| -0.75 | 0.273 | 0.0898 |
| -0.50 | 0.293 | 0.15 |
| -0.25 | 0.3 | 0.26 |
| +0.00 | 0.289 | 0.435 |
| +0.25 | 0.265 | 0.643 |
| +0.50 | 0.241 | 0.784 |
| +0.75 | 0.223 | 0.775 |
| +1.00 | 0.212 | 0.637 |
| +1.25 | 0.204 | 0.47 |
| +1.50 | 0.201 | 0.345 |
| +1.75 | 0.206 | 0.278 |
| +2.00 | 0.218 | 0.25 |
| +2.25 | 0.222 | 0.242 |
| +2.50 | 0.208 | 0.241 |
| +2.75 | 0.185 | 0.24 |
| +3.00 | 0.166 | 0.241 |
| +3.25 | 0.158 | 0.248 |
| +3.50 | 0.151 | 0.261 |
| +3.75 | 0.14 | 0.28 |
| +4.00 | 0.128 | 0.298 |
| +4.25 | 0.121 | 0.31 |
| +4.50 | 0.118 | 0.313 |
| +4.75 | 0.117 | 0.303 |
| +5.00 | 0.117 | 0.284 |
| +5.25 | 0.116 | 0.267 |
| +5.50 | 0.115 | 0.258 |
| +5.75 | 0.115 | 0.258 |
| +6.00 | 0.114 | 0.261 |
| +6.25 | 0.114 | 0.253 |
| +6.50 | 0.115 | 0.218 |
| +6.75 | 0.118 | 0.168 |
| +7.00 | 0.122 | 0.127 |
| +7.25 | 0.126 | 0.106 |
| +7.50 | 0.129 | 0.0993 |
| +7.75 | 0.135 | 0.1 |
| +8.00 | 0.148 | 0.104 |
| +8.25 | 0.166 | 0.112 |
| +8.50 | 0.181 | 0.123 |
| +8.75 | 0.188 | 0.132 |
| +9.00 | 0.19 | 0.132 |
| +9.25 | 0.191 | 0.125 |
| +9.50 | 0.19 | 0.119 |
| +9.75 | 0.184 | 0.112 |
| +10.00 | 0.174 | 0.104 |
| +10.25 | 0.164 | 0.0957 |
| +10.50 | 0.156 | 0.089 |
| +10.75 | 0.151 | 0.086 |
| +11.00 | 0.144 | 0.0871 |
| +11.25 | 0.136 | 0.0913 |
| +11.50 | 0.129 | 0.0985 |
| +11.75 | 0.128 | 0.109 |
| +12.00 | 0.13 | 0.121 |
| +12.25 | 0.132 | 0.126 |
| +12.50 | 0.13 | 0.119 |
| +12.75 | 0.127 | 0.106 |
| +13.00 | 0.124 | 0.0933 |
| +13.25 | 0.124 | 0.0859 |
| +13.50 | 0.127 | 0.0841 |
| +13.75 | 0.13 | 0.087 |
| +14.00 |  | 0.0926 |
| +14.25 |  | 0.0969 |
| +14.50 |  | 0.0963 |
| +14.75 |  | 0.091 |
| +15.00 |  | 0.0847 |
| +15.25 |  | 0.0817 |
| +15.50 |  | 0.0823 |
| +15.75 |  | 0.0821 |
| +16.00 |  | 0.078 |
| +16.25 |  | 0.0725 |

### Sc

The curves' zero, the half height of Sc2O3's, lies at -58.64 eV on the scale with the file's constant. The cross-sections are in Mb per atom.

| Energy (eV) | Ce3Sc5Al8O24 (F1) | Sc2O3 |
| --- | --- | --- |
| -16.45 | 0 | 0 |
| -16.20 | 0 | 0 |
| -15.95 | 0 | 0 |
| -15.70 | 0 | 0 |
| -15.45 | 0 | 0.000147 |
| -15.20 | 0 | 0.000186 |
| -14.95 | 0 | 0.000241 |
| -14.70 | 0.000121 | 0.000325 |
| -14.45 | 0.000162 | 0.000463 |
| -14.20 | 0.000236 | 0.000725 |
| -13.95 | 0.000375 | 0.00134 |
| -13.70 | 0.000597 | 0.0028 |
| -13.45 | 0.000886 | 0.00556 |
| -13.20 | 0.00134 | 0.00846 |
| -12.95 | 0.00222 | 0.00891 |
| -12.70 | 0.0035 | 0.00651 |
| -12.45 | 0.00449 | 0.00384 |
| -12.20 | 0.00471 | 0.00265 |
| -11.95 | 0.0047 | 0.00255 |
| -11.70 | 0.00499 | 0.00248 |
| -11.45 | 0.00497 | 0.00203 |
| -11.20 | 0.00409 | 0.00167 |
| -10.95 | 0.00284 | 0.00185 |
| -10.70 | 0.00183 | 0.00258 |
| -10.45 | 0.00125 | 0.00359 |
| -10.20 | 0.00104 | 0.00453 |
| -9.95 | 0.00113 | 0.00536 |
| -9.70 | 0.00147 | 0.00625 |
| -9.45 | 0.00207 | 0.00724 |
| -9.20 | 0.00292 | 0.00809 |
| -8.95 | 0.00409 | 0.00847 |
| -8.70 | 0.00566 | 0.00833 |
| -8.45 | 0.0075 | 0.00834 |
| -8.20 | 0.00948 | 0.00944 |
| -7.95 | 0.0118 | 0.0115 |
| -7.70 | 0.0145 | 0.0133 |
| -7.45 | 0.0165 | 0.0139 |
| -7.20 | 0.0168 | 0.0135 |
| -6.95 | 0.016 | 0.0122 |
| -6.70 | 0.0153 | 0.0105 |
| -6.45 | 0.0152 | 0.00924 |
| -6.20 | 0.0161 | 0.00935 |
| -5.95 | 0.0181 | 0.0113 |
| -5.70 | 0.0213 | 0.0147 |
| -5.45 | 0.0253 | 0.0185 |
| -5.20 | 0.0298 | 0.0218 |
| -4.95 | 0.0343 | 0.0243 |
| -4.70 | 0.0383 | 0.0265 |
| -4.45 | 0.0416 | 0.0297 |
| -4.20 | 0.0439 | 0.0342 |
| -3.95 | 0.0454 | 0.0376 |
| -3.70 | 0.0472 | 0.0382 |
| -3.45 | 0.0503 | 0.0366 |
| -3.20 | 0.0545 | 0.0337 |
| -2.95 | 0.0585 | 0.0304 |
| -2.70 | 0.0609 | 0.0277 |
| -2.45 | 0.0615 | 0.0262 |
| -2.20 | 0.0597 | 0.0258 |
| -1.95 | 0.0565 | 0.0261 |
| -1.70 | 0.0548 | 0.0262 |
| -1.45 | 0.0575 | 0.0254 |
| -1.20 | 0.0648 | 0.0248 |
| -0.95 | 0.0737 | 0.0275 |
| -0.70 | 0.0806 | 0.035 |
| -0.45 | 0.0837 | 0.0448 |
| -0.20 | 0.0833 | 0.0546 |
| +0.05 | 0.0811 | 0.0636 |
| +0.30 | 0.0784 | 0.072 |
| +0.55 | 0.0756 | 0.0797 |
| +0.80 | 0.0729 | 0.0878 |
| +1.05 | 0.0714 | 0.097 |
| +1.30 | 0.0728 | 0.106 |
| +1.55 | 0.0773 | 0.114 |
| +1.80 | 0.0847 | 0.12 |
| +2.05 | 0.0931 | 0.123 |
| +2.30 | 0.0964 | 0.123 |
| +2.55 | 0.0914 | 0.119 |
| +2.80 | 0.0838 | 0.113 |
| +3.05 | 0.0786 | 0.105 |
| +3.30 | 0.074 | 0.0971 |
| +3.55 | 0.0682 | 0.0909 |
| +3.80 | 0.0628 | 0.0858 |
| +4.05 | 0.0594 | 0.0809 |
| +4.30 | 0.0582 | 0.0767 |
| +4.55 | 0.0582 | 0.073 |
| +4.80 | 0.0582 | 0.0691 |
| +5.05 | 0.0582 | 0.0645 |
| +5.30 | 0.0584 | 0.06 |
| +5.55 |  | 0.0573 |

| Element | Phase | Reference | Up to five most prominent maxima, in eV (height in Mb) | Misfit to the reference (%) | Shift that aligns them (eV) |
| --- | --- | --- | --- | --- | --- |
| Al | Ce3Sc5Al8O24 (F1) | Al2O3 | -2.5 (0.208), -0.3 (0.3), +2.2 (0.222), +9.2 (0.191) | 52.1 | shapes differ |
| Al | Al2O3 | Al2O3 | +0.6 (0.8), +4.4 (0.313), +8.8 (0.133), +12.2 (0.126) | the reference |  |
| Sc | Ce3Sc5Al8O24 (F1) | Sc2O3 | -11.5 (0.00507), -2.5 (0.0616), -0.4 (0.0838), +2.2 (0.0965) | 26.7 | shapes differ |
| Sc | Sc2O3 | Sc2O3 | -13.0 (0.00915), -7.4 (0.0139), -3.7 (0.0383), +2.1 (0.123) | the reference |  |

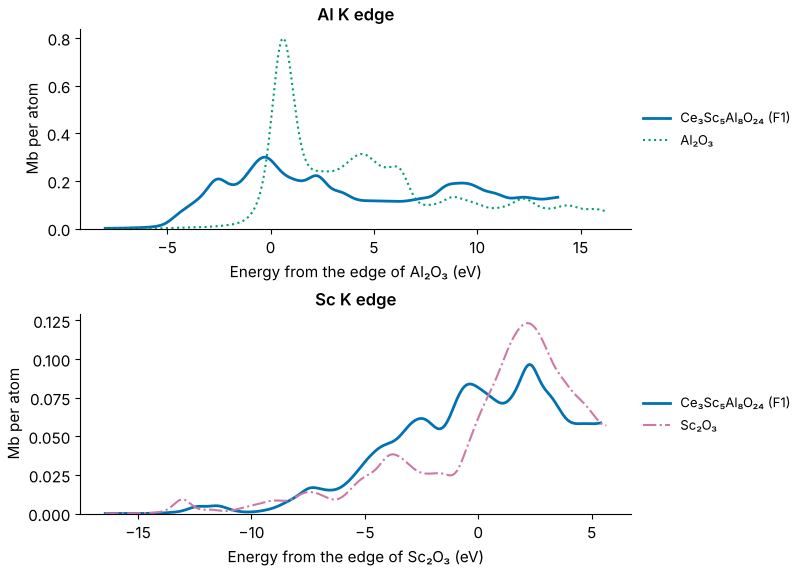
The K edges of a powder of Ce3Sc5Al8O24 (F1) and of its competing phases, with a whole core hole, in r²SCAN+U. Lines are broadened by a Gaussian of 0.7 eV and a Lorentzian of 0.4 eV. The hole's lifetime isn't included, and would blur a heavy element's edge much more.

## Wall times

Each is the whole time from the start to the converged result. Like runs can differ several times over from one machine to another.

```
VASP, r²SCAN+U, ground state, a hole in Al3's 1s and its K edge, Ce3Sc5Al8O24 (S1), 80 atoms, 450 eV, 2×3×3 k-points, then 840 bands on 3×3×3: 54.9 min on 60 virtual CPU cores (AMD EPYC)
VASP, r²SCAN+U, ground state, a hole in Sc3's 1s and its K edge, Ce3Sc5Al8O24 (S1), 80 atoms, 450 eV, 2×3×3 k-points, then 840 bands on 3×3×3: 142.3 min on 60 virtual CPU cores (AMD EPYC)
VASP, r²SCAN, ground state, a hole in O1's 1s and its K edge, Al2O3, 60 atoms, 450 eV, 2×3×2 k-points, then 432 bands on 3×4×4: 12.1 min on 16 virtual CPU cores (Intel(R) Xeon(R) Processor @ 2.80GHz)
VASP, r²SCAN, ground state, a hole in Al1's 1s and its K edge, Al2O3, 60 atoms, 450 eV, 2×3×2 k-points, then 448 bands on 3×4×4: 20.9 min on 16 virtual CPU cores (AMD EPYC)
VASP, r²SCAN, ground state, a hole in O1's 1s and its K edge, Sc2O3, 40 atoms, 450 eV, 3×3×3 k-points, then 432 bands on 4×4×4: 26.9 min on 16 virtual CPU cores (Intel(R) Xeon(R) Processor)
VASP, r²SCAN, ground state, a hole in Sc2's 1s and its K edge, Sc2O3, 40 atoms, 450 eV, 3×3×3 k-points, then 432 bands on 4×4×4: 14.7 min on 16 virtual CPU cores (AMD EPYC)
```
